# The electronic structure of AlCrGaAgBr8O, state by state (part 2 of 3)

The nominal charges in AlCrGaAgBr8O are Al +3, Cr +3, Ga +3, Ag +1, Br -1 and O -2. A search with a learned interatomic potential found its low states, of which a few were chosen to stand for the rest. The states were relaxed in DFT (VASP 6.6.1, r²SCAN+rVV10, PAW, a cutoff of 600 eV, no spin-orbit coupling and no U), keeping their symmetry. They were picked by the potential's energies, as the lowest states of the close polymorphs and of some unlike ones, with samples of the orderings, so some low states are left out. The relaxations used a coarser k-mesh than the final energies and bands. Spins started parallel, so other magnetic orders weren't tried here. A structure is given by its space group, its conventional cell in Å and degrees, and one atom of each site, with its Wyckoff position and fractional coordinates. Wave vectors and meshes refer to the primitive cell that was calculated, which isn't always the one printed. An atom's neighbours are those within 1.2 times the distance of its nearest, with each distance scaled by the two atoms' covalent radii, and any within the sum of those radii.

F1-SQS, a special quasirandom structure of polymorph F1, has 52 atoms in the cell that was calculated.
Relaxed:
P1; a 8.984, b 13.109, c 13.590, α 111.5, β 92.7, γ 90.6
Al 0.121 0.173 0.390
Al 0.911 0.253 0.262
Al 0.585 0.235 0.729
Al 0.495 0.749 0.228
Cr 0.728 0.534 0.222
Cr 0.317 0.408 0.860
Cr 0.588 0.698 0.419
Cr 0.753 0.942 0.754
Ga 0.976 0.857 0.585
Ga 0.010 0.730 0.742
Ga 0.190 0.077 0.158
Ga 0.370 0.344 0.616
Ag 0.699 0.526 0.814
Ag 0.306 0.507 0.194
Ag 0.168 0.989 0.868
Ag 0.811 0.964 0.191
Br 0.172 0.461 0.736
Br 0.054 0.919 0.062
Br 0.849 0.592 0.100
Br 0.878 0.747 0.410
Br 0.917 0.089 0.883
Br 0.671 0.511 0.392
Br 0.189 0.179 0.569
Br 0.166 0.395 0.993
Br 0.964 0.405 0.217
Br 0.891 0.298 0.444
Br 0.541 0.493 0.635
Br 0.913 0.677 0.875
Br 0.247 0.712 0.176
Br 0.331 0.626 0.405
Br 0.010 0.592 0.577
Br 0.799 0.328 0.815
Br 0.827 0.014 0.610
Br 0.557 0.393 0.113
Br 0.312 0.149 0.051
Br 0.285 0.343 0.437
Br 0.468 0.565 0.944
Br 0.347 0.059 0.295
Br 0.586 0.779 0.617
Br 0.650 0.893 0.889
Br 0.587 0.825 0.113
Br 0.517 0.880 0.405
Br 0.221 0.902 0.593
Br 0.527 0.089 0.782
Br 0.712 0.151 0.163
Br 0.976 0.007 0.366
Br 0.584 0.190 0.546
Br 0.258 0.787 0.807
O 0.917 0.841 0.708
O 0.073 0.178 0.258
O 0.429 0.320 0.748
O 0.594 0.652 0.264
Al has 4 or 6 Br/O at 1.76–2.63 Å; Cr has 4 to 6 Br/O at 1.89–2.76 Å; Ga has 4 or 6 Br/O at 1.87–2.75 Å; Ag has 3 or 4 Br at 2.60–2.84 Å.
By those neighbours, the Al polyhedra share edges with one another and form isolated groups; the Cr polyhedra share corners and edges with one another and form isolated groups; the Ga polyhedra share corners with one another and form isolated groups; no two Ag share an anion. All the bonds between cations and anions together form a three-dimensional network.
Volume 28.58 Å³/atom. Energy +76.8 meV/atom above DFT's lowest, where the learned potential had +81.6 above its own lowest of these.
On the final k-mesh, 3×2×2, the largest force is 0.028 eV/Å.
The gap is 0.99 eV, and direct to within rounding.
The valence top lies at k = (0.333, 0.500, 0.500) in the calculated cell's axes in the up spin, and is 42% Br p, 31% Cr d, 22% Ag d and 3% O p. Its inverse masses along x, y and z are 0.04, 0.06 and 0.25 per electron mass.
The conduction bottom lies at k = (0.333, 0.500, 0.000) in the calculated cell's axes in the up spin, and is 70% Cr d and 24% Br p. Its inverse masses along x, y and z are 0.02, 0.02 and 0.01 per electron mass.
The net moment's size is 12.00 μB for the 52 atoms, with Cr 2.69 to 2.74 in the atoms' spheres.
The relaxation and the bands in r²SCAN+rVV10 took 20659 s on 16 CPU cores (AMD EPYC).

F2-1, one ordering of polymorph F2, has 26 atoms in the cell that was calculated.
Its relaxation, from the learned potential's structure, with the volume in Å³/atom, the pressure in GPa, the largest force in eV/Å and the energy in meV/atom above the last step's:
28.643 +0.54 0.145 +0.69
29.219 +0.34 0.138 +0.86
28.799 +0.01 0.016 0.00
Relaxed:
P-1; a 7.649, b 8.524, c 12.691, α 92.2, β 99.3, γ 112.7
Al 2i 0.158 0.828 0.742
Cr 2i 0.840 0.419 0.094
Ga 2i 0.887 0.581 0.325
Ag 2i 0.613 0.766 0.742
Br 2i 0.130 0.285 0.839
Br 2i 0.827 0.290 0.557
Br 2i 0.199 0.548 0.102
Br 2i 0.604 0.548 0.383
Br 2i 0.906 0.870 0.638
Br 2i 0.847 0.122 0.073
Br 2i 0.514 0.705 0.929
Br 2i 0.556 0.994 0.300
O 2i 0.129 0.616 0.752
Al has 4 Br/O at 1.75–2.38 Å; Cr has 6 Br/O at 1.98–2.56 Å; Ga has 4 Br/O at 1.86–2.43 Å; Ag has 4 Br at 2.62–2.84 Å.
By those neighbours, no two Al share an anion; the Cr polyhedra share edges with one another and form isolated groups; no two Ga share an anion; no two Ag share an anion. All the bonds between cations and anions together form chains.

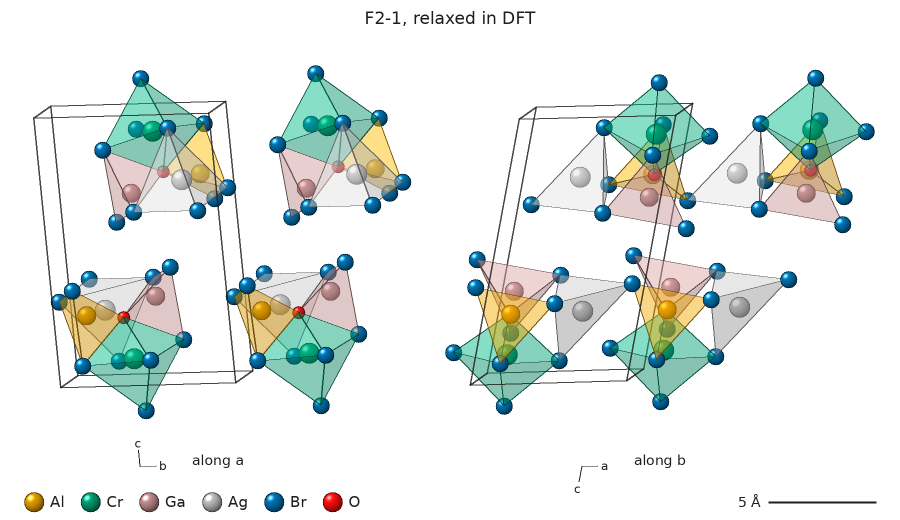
F2-1, relaxed in DFT, seen along a (left) and along b (right), with its conventional cell outlined. Polyhedra are drawn round Al, Cr, Ga and Ag.

Volume 28.80 Å³/atom. Energy +0.2 meV/atom above DFT's lowest, where the learned potential had +0.5 above its own lowest of these.
On the final k-mesh, 4×3×2, the largest force is 0.015 eV/Å.
The gap is 1.69 eV, and the smallest direct one 1.69 eV.
The valence top lies at Y in the up spin, and is 49% Br p, 38% Ag d and 10% Cr d. Its inverse masses along x, y and z are 0.29, -0.01 and 0.01 per electron mass.
The conduction bottom lies at Γ in the up spin, and is 75% Cr d and 21% Br p. Its inverse masses along x, y and z are 0.10, 0.91 and 0.00 per electron mass.
The net moment's size is 6.00 μB for the 26 atoms, with Cr 2.73 in the atoms' spheres.
The relaxation and the bands in r²SCAN+rVV10 took 4541 s on 16 CPU cores (AMD EPYC).
The bands nearest the valence top, in eV from it, for the up spin:
Γ: -0.78 -0.78 -0.72 -0.60 -0.54 -0.27 -0.05 -0.01 1.69 1.75 2.35 2.39 3.38 4.12 4.50 4.65
X: -0.83 -0.75 -0.69 -0.57 -0.57 -0.28 -0.06 -0.01 1.69 1.75 2.36 2.39 3.69 3.95 4.48 4.54
Y: -0.78 -0.74 -0.68 -0.55 -0.50 -0.38 -0.02 0.00 1.88 1.97 2.35 2.38 3.86 4.15 4.57 4.74
Z: -0.76 -0.70 -0.68 -0.61 -0.31 -0.17 -0.14 -0.12 1.69 1.76 2.33 2.34 4.07 4.17 4.87 4.98
R_2: -0.84 -0.71 -0.70 -0.67 -0.35 -0.22 -0.12 -0.12 1.85 2.02 2.35 2.41 4.10 4.17 4.94 4.95
T_2: -0.85 -0.72 -0.68 -0.68 -0.36 -0.20 -0.12 -0.12 1.85 2.01 2.33 2.39 4.12 4.13 4.79 5.13
U_2: -0.79 -0.77 -0.67 -0.63 -0.29 -0.15 -0.13 -0.13 1.69 1.75 2.34 2.36 4.07 4.16 4.89 4.92
V_2: -0.80 -0.77 -0.66 -0.56 -0.51 -0.36 -0.02 0.00 1.89 1.97 2.35 2.38 3.91 4.12 4.65 4.67
0.5 of the way from Γ to X: -0.81 -0.76 -0.70 -0.59 -0.55 -0.28 -0.05 -0.01 1.69 1.75 2.35 2.39 3.50 4.07 4.49 4.59
0.5 of the way from Y to Γ: -0.82 -0.74 -0.70 -0.59 -0.50 -0.34 -0.04 0.00 1.79 1.85 2.35 2.39 3.61 4.13 4.53 4.70
0.5 of the way from Γ to Z: -0.77 -0.74 -0.68 -0.65 -0.38 -0.21 -0.10 -0.08 1.69 1.75 2.34 2.37 3.77 4.11 4.58 4.81
0.5 of the way from R_2 to Γ: -0.81 -0.74 -0.71 -0.63 -0.41 -0.27 -0.11 -0.05 1.77 1.88 2.35 2.40 3.81 4.11 4.62 4.82
0.5 of the way from Γ to T_2: -0.80 -0.73 -0.69 -0.64 -0.41 -0.26 -0.09 -0.07 1.77 1.88 2.34 2.39 3.76 4.14 4.59 4.87
0.5 of the way from U_2 to Γ: -0.80 -0.78 -0.67 -0.65 -0.37 -0.20 -0.11 -0.07 1.69 1.75 2.35 2.38 3.81 4.07 4.62 4.77
0.5 of the way from Γ to V_2: -0.83 -0.79 -0.69 -0.60 -0.51 -0.33 -0.04 -0.01 1.79 1.86 2.35 2.39 3.69 4.09 4.55 4.65
The bands nearest the valence top, in eV from it, for the down spin:
Γ: -0.92 -0.86 -0.81 -0.73 -0.57 -0.50 -0.18 -0.10 2.93 2.94 3.00 3.01 3.08 3.16 3.27 3.46
X: -0.91 -0.90 -0.79 -0.76 -0.61 -0.48 -0.16 -0.13 2.93 2.96 3.00 3.01 3.07 3.19 3.27 3.52
Y: -0.86 -0.83 -0.81 -0.74 -0.66 -0.47 -0.14 -0.09 2.91 2.99 2.99 3.01 3.22 3.22 3.28 3.54
Z: -0.92 -0.86 -0.72 -0.72 -0.46 -0.46 -0.32 -0.22 2.89 2.91 3.02 3.09 3.15 3.16 3.34 3.49
R_2: -1.02 -0.85 -0.82 -0.73 -0.62 -0.41 -0.27 -0.23 2.96 2.98 3.01 3.07 3.19 3.20 3.38 3.54
T_2: -0.94 -0.84 -0.83 -0.74 -0.66 -0.38 -0.29 -0.22 2.96 2.99 3.02 3.08 3.17 3.19 3.36 3.54
U_2: -0.95 -0.81 -0.77 -0.67 -0.47 -0.43 -0.31 -0.21 2.90 2.90 3.00 3.09 3.15 3.16 3.34 3.50
V_2: -0.89 -0.86 -0.80 -0.76 -0.69 -0.44 -0.13 -0.10 2.90 2.98 3.00 3.02 3.22 3.23 3.30 3.52
0.5 of the way from Γ to X: -0.93 -0.85 -0.81 -0.74 -0.59 -0.48 -0.17 -0.11 2.93 2.95 3.00 3.01 3.07 3.18 3.27 3.51
0.5 of the way from Y to Γ: -0.92 -0.82 -0.82 -0.74 -0.62 -0.50 -0.15 -0.09 2.93 2.96 3.00 3.02 3.12 3.20 3.29 3.52
0.5 of the way from Γ to Z: -0.93 -0.84 -0.77 -0.73 -0.53 -0.47 -0.26 -0.16 2.91 2.94 3.00 3.06 3.10 3.21 3.28 3.48
0.5 of the way from R_2 to Γ: -0.94 -0.85 -0.81 -0.74 -0.61 -0.47 -0.24 -0.16 2.95 2.97 3.01 3.08 3.10 3.20 3.30 3.52
0.5 of the way from Γ to T_2: -0.94 -0.83 -0.81 -0.75 -0.62 -0.45 -0.24 -0.16 2.95 2.97 3.01 3.08 3.10 3.19 3.30 3.51
0.5 of the way from U_2 to Γ: -0.93 -0.88 -0.73 -0.73 -0.51 -0.48 -0.25 -0.16 2.90 2.94 3.00 3.06 3.09 3.20 3.29 3.50
0.5 of the way from Γ to V_2: -0.92 -0.85 -0.82 -0.75 -0.65 -0.47 -0.14 -0.11 2.93 2.97 3.00 3.02 3.13 3.20 3.28 3.51
The density of states per eV and atom, smeared by 0.1 eV, against the energy in eV from the valence top. An orbital's share counts only what lies in the atoms' spheres. Energies with no states are left out. Columns: total, O p, Al s, Cr d, Ga s, Br p, Br d, Ag d, up, down.
-7.4: 0.01 0.00 0.00 0.00 0.00 0.00 0.00 0.00 0.01 0.00
-7.2: 0.38 0.12 0.02 0.01 0.07 0.04 0.00 0.00 0.26 0.12
-7.0: 0.36 0.11 0.02 0.00 0.07 0.04 0.00 0.00 0.11 0.25
-6.8: 0.01 0.00 0.00 0.00 0.00 0.00 0.00 0.00 0.00 0.01
-5.6: 0.13 0.03 0.01 0.00 0.01 0.03 0.00 0.00 0.09 0.04
-5.4: 0.53 0.11 0.03 0.01 0.04 0.11 0.00 0.00 0.26 0.27
-5.2: 0.12 0.02 0.01 0.00 0.01 0.02 0.00 0.00 0.03 0.08
-5.0: 0.15 0.03 0.00 0.00 0.00 0.04 0.00 0.00 0.11 0.04
-4.8: 0.53 0.11 0.01 0.01 0.01 0.14 0.00 0.00 0.26 0.28
-4.6: 0.31 0.07 0.00 0.02 0.00 0.07 0.00 0.00 0.22 0.09
-4.4: 0.75 0.13 0.00 0.02 0.01 0.21 0.00 0.02 0.42 0.33
-4.2: 0.65 0.11 0.00 0.01 0.01 0.20 0.00 0.01 0.24 0.41
-4.0: 0.57 0.04 0.00 0.02 0.00 0.21 0.00 0.02 0.32 0.24
-3.8: 0.68 0.02 0.00 0.03 0.00 0.27 0.00 0.03 0.36 0.32
-3.6: 0.81 0.02 0.00 0.05 0.00 0.33 0.00 0.05 0.44 0.36
-3.4: 1.02 0.03 0.00 0.05 0.00 0.43 0.00 0.07 0.48 0.54
-3.2: 0.98 0.03 0.00 0.05 0.00 0.41 0.00 0.10 0.49 0.49
-3.0: 1.38 0.04 0.00 0.06 0.00 0.55 0.00 0.20 0.75 0.63
-2.8: 1.70 0.05 0.00 0.07 0.00 0.66 0.00 0.28 0.87 0.83
-2.6: 1.50 0.07 0.00 0.05 0.00 0.62 0.00 0.19 0.72 0.78
-2.4: 1.27 0.06 0.00 0.03 0.00 0.50 0.00 0.22 0.59 0.68
-2.2: 1.17 0.04 0.00 0.03 0.00 0.43 0.00 0.29 0.55 0.62
-2.0: 1.15 0.04 0.00 0.05 0.00 0.44 0.00 0.25 0.61 0.55
-1.8: 1.25 0.04 0.00 0.08 0.00 0.49 0.00 0.24 0.66 0.59
-1.6: 1.20 0.02 0.00 0.08 0.00 0.52 0.00 0.18 0.63 0.57
-1.4: 1.05 0.02 0.00 0.06 0.00 0.48 0.00 0.15 0.55 0.50
-1.2: 1.34 0.02 0.00 0.08 0.00 0.62 0.00 0.20 0.67 0.67
-1.0: 1.51 0.03 0.00 0.17 0.00 0.67 0.00 0.20 0.86 0.65
-0.8: 1.32 0.02 0.00 0.16 0.00 0.56 0.00 0.22 0.79 0.53
-0.6: 0.64 0.01 0.00 0.06 0.00 0.29 0.00 0.10 0.35 0.28
-0.4: 0.42 0.00 0.00 0.03 0.00 0.21 0.00 0.06 0.19 0.22
-0.2: 0.59 0.00 0.00 0.04 0.00 0.24 0.00 0.15 0.31 0.27
0.0: 0.30 0.00 0.00 0.02 0.00 0.11 0.00 0.08 0.23 0.07
0.2: 0.01 0.00 0.00 0.00 0.00 0.00 0.00 0.00 0.01 0.00
1.6: 0.06 0.00 0.00 0.04 0.00 0.01 0.00 0.00 0.06 0.00
1.8: 0.21 0.00 0.00 0.13 0.00 0.04 0.00 0.00 0.21 0.00
2.0: 0.11 0.00 0.00 0.07 0.00 0.02 0.00 0.00 0.11 0.00
2.2: 0.09 0.00 0.00 0.05 0.00 0.01 0.00 0.00 0.09 0.00
2.4: 0.28 0.01 0.00 0.17 0.00 0.05 0.00 0.00 0.28 0.00
2.6: 0.02 0.00 0.00 0.01 0.00 0.00 0.00 0.00 0.02 0.00
2.8: 0.14 0.00 0.00 0.10 0.00 0.01 0.00 0.00 0.00 0.14
3.0: 0.61 0.00 0.00 0.42 0.02 0.04 0.01 0.00 0.00 0.61
3.2: 0.46 0.00 0.00 0.32 0.01 0.04 0.01 0.00 0.00 0.46
3.4: 0.26 0.00 0.00 0.17 0.01 0.02 0.00 0.00 0.01 0.26
3.6: 0.38 0.01 0.00 0.24 0.02 0.04 0.01 0.00 0.02 0.36
3.8: 0.20 0.00 0.00 0.07 0.05 0.03 0.00 0.00 0.07 0.13
4.0: 0.25 0.01 0.00 0.02 0.14 0.06 0.01 0.00 0.15 0.10
4.2: 0.33 0.01 0.00 0.02 0.20 0.09 0.01 0.00 0.13 0.20
4.4: 0.08 0.00 0.00 0.01 0.04 0.02 0.00 0.00 0.03 0.06
4.6: 0.22 0.00 0.00 0.00 0.03 0.04 0.01 0.00 0.13 0.09
4.8: 0.33 0.00 0.00 0.01 0.02 0.05 0.01 0.00 0.16 0.17
5.0: 0.16 0.00 0.00 0.00 0.00 0.03 0.00 0.00 0.06 0.09
5.2: 0.10 0.00 0.01 0.00 0.00 0.02 0.00 0.00 0.06 0.04
5.4: 0.35 0.01 0.04 0.00 0.00 0.06 0.02 0.00 0.19 0.16
5.6: 0.41 0.01 0.04 0.00 0.00 0.06 0.02 0.00 0.19 0.22
5.8: 0.31 0.01 0.01 0.00 0.00 0.03 0.02 0.00 0.16 0.16
6.0: 0.36 0.01 0.00 0.00 0.00 0.03 0.02 0.00 0.19 0.17
6.2: 0.42 0.00 0.00 0.00 0.00 0.03 0.03 0.00 0.22 0.21
6.4: 0.51 0.00 0.00 0.00 0.01 0.04 0.03 0.00 0.26 0.25
6.6: 0.65 0.01 0.00 0.00 0.02 0.06 0.04 0.00 0.33 0.32
6.8: 0.75 0.01 0.00 0.00 0.03 0.06 0.05 0.00 0.38 0.37
7.0: 0.62 0.01 0.00 0.00 0.03 0.06 0.04 0.00 0.30 0.32
7.2: 0.57 0.01 0.00 0.00 0.04 0.05 0.04 0.00 0.31 0.26
7.4: 0.52 0.01 0.00 0.00 0.03 0.04 0.04 0.00 0.25 0.27
7.6: 0.64 0.01 0.01 0.00 0.03 0.05 0.05 0.00 0.34 0.30

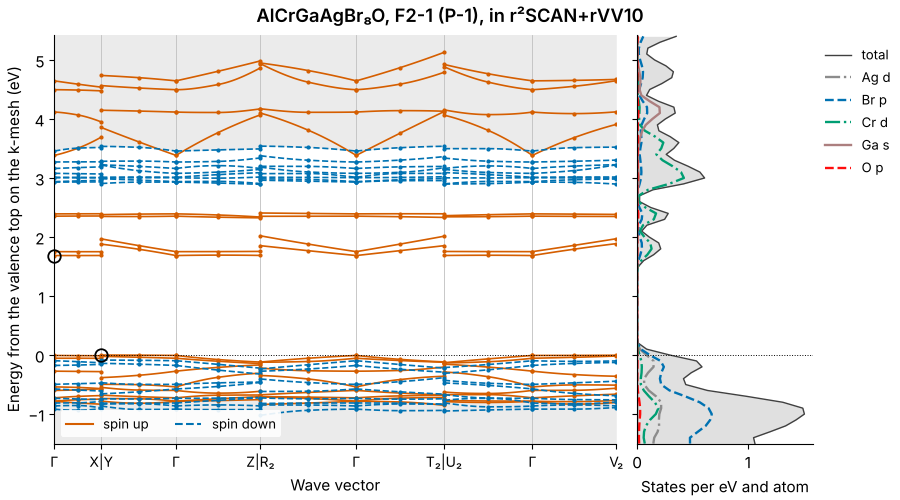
Bands and density of states of F2-1, in its cell of 26 atoms. The gap is 1.69 eV and indirect. The valence top lies at Y with most weight on Br p, and the conduction bottom at Γ with most on Cr d. Dots are calculated levels and lines join them in order of energy; only 16 bands round the valence top were kept for each spin, and any others lie in the grey areas. Rings mark the band edges.

F2-15, an ordering of polymorph F2, has 52 atoms in the cell that was calculated.
Its relaxation, from the learned potential's structure, with the volume in Å³/atom, the pressure in GPa, the largest force in eV/Å and the energy in meV/atom above the last step's:
28.631 +0.53 0.170 +0.70
29.207 +0.31 0.163 +0.91
28.729 +0.01 0.020 0.00
Relaxed:
P1; a 8.999, b 13.470, c 13.683, α 112.9, β 96.6, γ 96.7
Al 0.931 0.505 0.322
Al 0.378 0.207 0.742
Al 0.431 0.005 0.322
Al 0.878 0.706 0.741
Cr 0.582 0.163 0.905
Cr 0.919 0.337 0.095
Cr 0.082 0.663 0.905
Cr 0.419 0.836 0.094
Ga 0.570 0.990 0.674
Ga 0.130 0.293 0.261
Ga 0.070 0.490 0.674
Ga 0.630 0.793 0.261
Ag 0.314 0.557 0.260
Ag 0.181 0.948 0.741
Ag 0.814 0.057 0.260
Ag 0.682 0.448 0.741
Br 0.788 0.503 0.162
Br 0.284 0.990 0.440
Br 0.220 0.509 0.557
Br 0.323 0.774 0.898
Br 0.383 0.837 0.616
Br 0.713 0.997 0.839
Br 0.179 0.725 0.102
Br 0.570 0.699 0.366
Br 0.930 0.802 0.637
Br 0.448 0.326 0.928
Br 0.146 0.440 0.071
Br 0.110 0.662 0.384
Br 0.625 0.632 0.699
Br 0.356 0.060 0.929
Br 0.052 0.174 0.072
Br 0.882 0.874 0.303
Br 0.288 0.003 0.162
Br 0.784 0.490 0.441
Br 0.720 0.010 0.557
Br 0.822 0.275 0.898
Br 0.883 0.336 0.616
Br 0.212 0.497 0.839
Br 0.679 0.225 0.102
Br 0.070 0.198 0.365
Br 0.429 0.302 0.638
Br 0.949 0.826 0.927
Br 0.646 0.939 0.071
Br 0.610 0.162 0.384
Br 0.125 0.131 0.699
Br 0.856 0.560 0.929
Br 0.552 0.674 0.072
Br 0.383 0.374 0.303
O 0.996 0.384 0.250
O 0.503 0.120 0.751
O 0.496 0.884 0.250
O 0.003 0.619 0.751
Al has 4 Br/O at 1.75–2.39 Å; Cr has 6 Br/O at 1.98–2.56 Å; Ga has 4 Br/O at 1.85–2.43 Å; Ag has 4 Br at 2.61–2.87 Å.
By those neighbours, no two Al share an anion; the Cr polyhedra share edges with one another and form isolated groups; no two Ga share an anion; no two Ag share an anion. All the bonds between cations and anions together form chains.

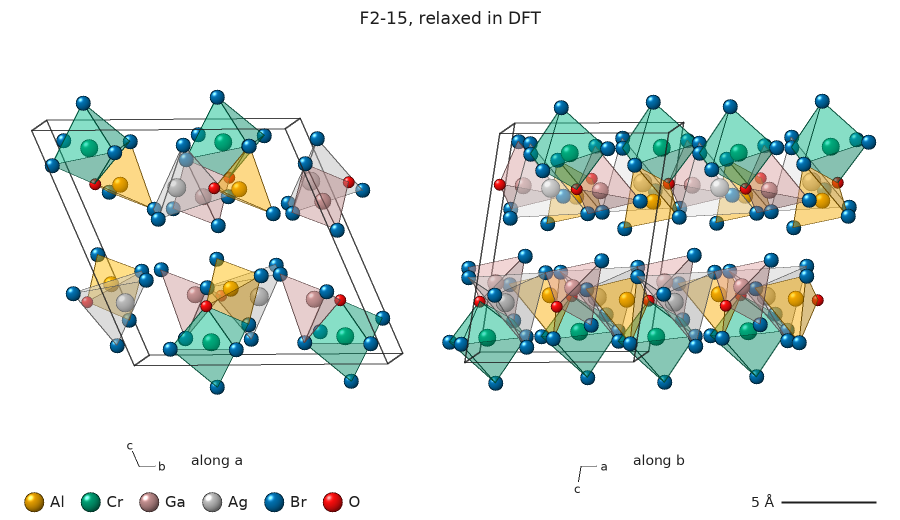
F2-15, relaxed in DFT, seen along a (left) and along b (right), with its conventional cell outlined. Polyhedra are drawn round Al, Cr, Ga and Ag.

Volume 28.73 Å³/atom. Energy +0.7 meV/atom above DFT's lowest, where the learned potential had +1.1 above its own lowest of these.
On the final k-mesh, 3×2×2, the largest force is 0.021 eV/Å.
The gap is 1.68 eV, and the smallest direct one 1.69 eV.
The valence top lies at k = (0.333, 0.500, 0.500) in the calculated cell's axes in the up spin, and is 49% Br p, 38% Ag d and 10% Cr d. Its inverse masses along x, y and z are 0.15, 0.36 and 0.07 per electron mass.
The conduction bottom lies at k = (0.000, 0.000, 0.000) in the calculated cell's axes in the up spin, and is 75% Cr d and 21% Br p. Its inverse masses along x, y and z are 0.53, 0.47 and 0.01 per electron mass.
The net moment's size is 12.00 μB for the 52 atoms, with Cr 2.73 in the atoms' spheres.
The relaxation and the bands in r²SCAN+rVV10 took 27834 s on 16 CPU cores (Intel(R) Xeon(R) Processor).
The density of states per eV and atom, smeared by 0.1 eV, against the energy in eV from the valence top. An orbital's share counts only what lies in the atoms' spheres. Energies with no states are left out. Columns: total, O p, Cr d, Ga s, Br p, Br d, Ag d, up, down.
-7.4: 0.04 0.01 0.00 0.01 0.00 0.00 0.00 0.04 0.01
-7.2: 0.46 0.14 0.01 0.09 0.05 0.00 0.00 0.27 0.19
-7.0: 0.26 0.08 0.00 0.05 0.03 0.00 0.00 0.07 0.18
-6.8: 0.01 0.00 0.00 0.00 0.00 0.00 0.00 0.00 0.01
-5.6: 0.16 0.04 0.00 0.01 0.03 0.00 0.00 0.11 0.04
-5.4: 0.51 0.12 0.01 0.03 0.11 0.00 0.00 0.24 0.27
-5.2: 0.10 0.02 0.00 0.01 0.02 0.00 0.00 0.03 0.07
-5.0: 0.18 0.04 0.00 0.01 0.04 0.00 0.00 0.13 0.04
-4.8: 0.52 0.11 0.01 0.01 0.13 0.00 0.00 0.24 0.28
-4.6: 0.30 0.07 0.02 0.00 0.06 0.00 0.00 0.23 0.07
-4.4: 0.66 0.12 0.02 0.01 0.18 0.00 0.01 0.35 0.31
-4.2: 0.71 0.10 0.01 0.00 0.23 0.00 0.02 0.29 0.42
-4.0: 0.58 0.04 0.02 0.00 0.22 0.00 0.02 0.33 0.25
-3.8: 0.68 0.02 0.03 0.00 0.27 0.00 0.03 0.36 0.32
-3.6: 0.82 0.02 0.05 0.00 0.33 0.00 0.05 0.45 0.37
-3.4: 1.00 0.03 0.05 0.00 0.42 0.00 0.07 0.47 0.53
-3.2: 0.98 0.03 0.05 0.00 0.40 0.00 0.10 0.49 0.49
-3.0: 1.40 0.04 0.06 0.00 0.56 0.00 0.20 0.76 0.64
-2.8: 1.70 0.05 0.07 0.00 0.66 0.00 0.28 0.86 0.84
-2.6: 1.45 0.07 0.05 0.00 0.60 0.00 0.19 0.70 0.76
-2.4: 1.29 0.06 0.03 0.00 0.51 0.00 0.22 0.60 0.69
-2.2: 1.20 0.04 0.03 0.00 0.44 0.00 0.30 0.56 0.64
-2.0: 1.17 0.04 0.05 0.00 0.44 0.00 0.25 0.61 0.55
-1.8: 1.26 0.03 0.07 0.00 0.49 0.00 0.24 0.66 0.59
-1.6: 1.18 0.02 0.08 0.00 0.51 0.00 0.17 0.62 0.55
-1.4: 1.06 0.02 0.06 0.00 0.48 0.00 0.15 0.55 0.51
-1.2: 1.30 0.02 0.08 0.00 0.59 0.00 0.20 0.67 0.63
-1.0: 1.48 0.03 0.17 0.00 0.66 0.00 0.20 0.84 0.65
-0.8: 1.36 0.02 0.16 0.00 0.59 0.00 0.21 0.81 0.55
-0.6: 0.65 0.01 0.06 0.00 0.31 0.00 0.11 0.36 0.29
-0.4: 0.42 0.00 0.03 0.00 0.21 0.00 0.06 0.19 0.22
-0.2: 0.59 0.00 0.04 0.00 0.24 0.00 0.15 0.32 0.28
0.0: 0.29 0.00 0.02 0.00 0.11 0.00 0.08 0.23 0.07
0.2: 0.01 0.00 0.00 0.00 0.00 0.00 0.00 0.01 0.00
1.6: 0.06 0.00 0.04 0.00 0.01 0.00 0.00 0.06 0.00
1.8: 0.22 0.00 0.14 0.00 0.05 0.00 0.00 0.22 0.00
2.0: 0.10 0.00 0.06 0.00 0.02 0.00 0.00 0.10 0.00
2.2: 0.10 0.00 0.06 0.00 0.02 0.00 0.00 0.10 0.00
2.4: 0.27 0.01 0.17 0.00 0.05 0.00 0.00 0.27 0.00
2.6: 0.02 0.00 0.01 0.00 0.00 0.00 0.00 0.02 0.00
2.8: 0.17 0.00 0.11 0.01 0.01 0.00 0.00 0.00 0.17
3.0: 0.60 0.00 0.41 0.02 0.04 0.01 0.00 0.00 0.60
3.2: 0.46 0.00 0.32 0.01 0.04 0.01 0.00 0.00 0.46
3.4: 0.27 0.00 0.17 0.01 0.03 0.00 0.00 0.01 0.26
3.6: 0.43 0.01 0.23 0.05 0.05 0.01 0.00 0.07 0.36
3.8: 0.26 0.01 0.08 0.08 0.05 0.01 0.00 0.10 0.16
4.0: 0.27 0.01 0.02 0.13 0.07 0.01 0.00 0.14 0.13
4.2: 0.21 0.01 0.02 0.11 0.06 0.01 0.00 0.07 0.14
4.4: 0.04 0.00 0.00 0.02 0.01 0.00 0.00 0.02 0.03
4.6: 0.17 0.00 0.00 0.02 0.03 0.01 0.00 0.11 0.07
4.8: 0.34 0.00 0.01 0.02 0.05 0.01 0.00 0.18 0.16
5.0: 0.21 0.00 0.01 0.01 0.04 0.01 0.00 0.08 0.13
5.2: 0.05 0.00 0.00 0.00 0.01 0.00 0.00 0.02 0.03
5.4: 0.28 0.00 0.00 0.00 0.04 0.01 0.00 0.16 0.12
5.6: 0.44 0.01 0.01 0.00 0.07 0.02 0.00 0.22 0.22
5.8: 0.40 0.01 0.00 0.00 0.05 0.02 0.00 0.20 0.20
6.0: 0.41 0.01 0.00 0.00 0.04 0.03 0.00 0.20 0.21
6.2: 0.40 0.00 0.00 0.00 0.03 0.03 0.00 0.21 0.19
6.4: 0.47 0.00 0.00 0.00 0.04 0.03 0.00 0.24 0.23
6.6: 0.60 0.01 0.00 0.01 0.05 0.04 0.00 0.31 0.29
6.8: 0.73 0.01 0.00 0.01 0.06 0.05 0.00 0.37 0.36
7.0: 0.69 0.01 0.00 0.01 0.07 0.05 0.00 0.35 0.35
7.2: 0.54 0.01 0.00 0.01 0.05 0.04 0.00 0.28 0.26
7.4: 0.50 0.01 0.00 0.01 0.04 0.04 0.00 0.25 0.25

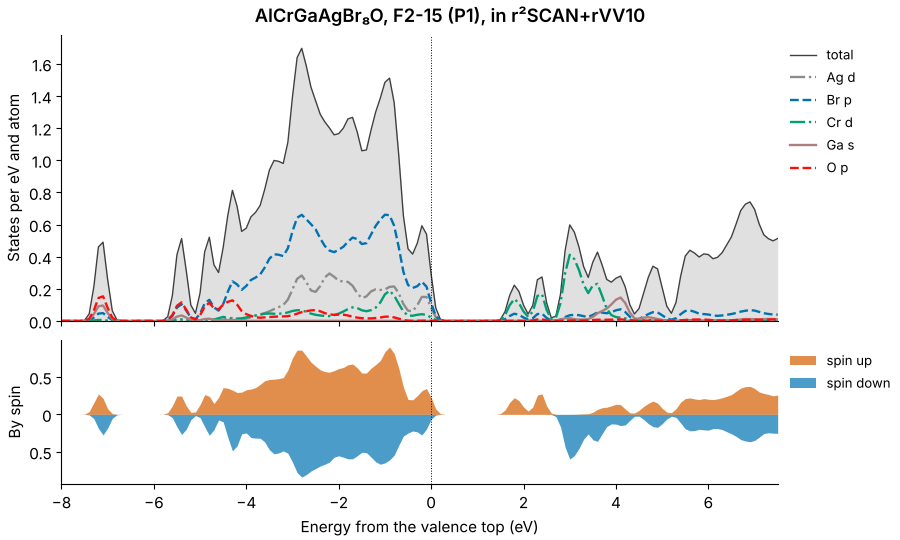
Density of states of F2-15, smeared by 0.1 eV. The gap on the k-mesh is 1.68 eV. The valence top has most weight on Br p, and the conduction bottom on Cr d. No bands along a path were calculated for this cell of 52 atoms.

F2-20, an ordering of polymorph F2, has 52 atoms in the cell that was calculated.
Its relaxation, from the learned potential's structure, with the volume in Å³/atom, the pressure in GPa, the largest force in eV/Å and the energy in meV/atom above the last step's:
28.630 +0.51 0.170 +0.72
29.206 +0.33 0.161 +0.95
28.629 +0.08 0.034 +0.05
28.902 -0.09 0.032 +0.06
28.761 +0.01 0.017 0.00
Relaxed:
P1; a 9.010, b 13.481, c 13.666, α 112.9, β 96.5, γ 96.8
Al 0.570 0.996 0.678
Al 0.069 0.495 0.678
Al 0.432 0.004 0.322
Al 0.622 0.794 0.258
Cr 0.582 0.164 0.906
Cr 0.917 0.337 0.095
Cr 0.082 0.664 0.906
Cr 0.418 0.837 0.094
Ga 0.929 0.511 0.327
Ga 0.128 0.292 0.261
Ga 0.371 0.208 0.739
Ga 0.871 0.708 0.740
Ag 0.314 0.555 0.259
Ag 0.187 0.944 0.740
Ag 0.816 0.054 0.259
Ag 0.687 0.443 0.742
Br 0.788 0.504 0.161
Br 0.283 0.990 0.440
Br 0.216 0.509 0.559
Br 0.322 0.775 0.898
Br 0.390 0.839 0.616
Br 0.711 0.997 0.838
Br 0.179 0.725 0.103
Br 0.569 0.699 0.362
Br 0.931 0.803 0.636
Br 0.448 0.326 0.928
Br 0.144 0.439 0.071
Br 0.116 0.665 0.385
Br 0.619 0.627 0.699
Br 0.354 0.061 0.930
Br 0.051 0.174 0.072
Br 0.874 0.869 0.300
Br 0.289 0.003 0.162
Br 0.778 0.494 0.445
Br 0.719 0.009 0.560
Br 0.821 0.275 0.897
Br 0.889 0.339 0.616
Br 0.211 0.497 0.838
Br 0.677 0.225 0.102
Br 0.070 0.196 0.365
Br 0.432 0.303 0.635
Br 0.948 0.826 0.929
Br 0.644 0.940 0.070
Br 0.612 0.159 0.384
Br 0.119 0.127 0.697
Br 0.855 0.561 0.930
Br 0.552 0.675 0.072
Br 0.381 0.373 0.303
O 0.993 0.381 0.249
O 0.505 0.117 0.750
O 0.498 0.883 0.251
O 0.005 0.617 0.750
Al has 4 Br/O at 1.75–2.39 Å; Cr has 6 Br/O at 1.96–2.56 Å; Ga has 4 Br/O at 1.85–2.43 Å; Ag has 4 Br at 2.61–2.88 Å.
By those neighbours, the Al polyhedra share corners with one another and form isolated groups; the Cr polyhedra share edges with one another and form isolated groups; the Ga polyhedra share corners with one another and form isolated groups; no two Ag share an anion. All the bonds between cations and anions together form chains.

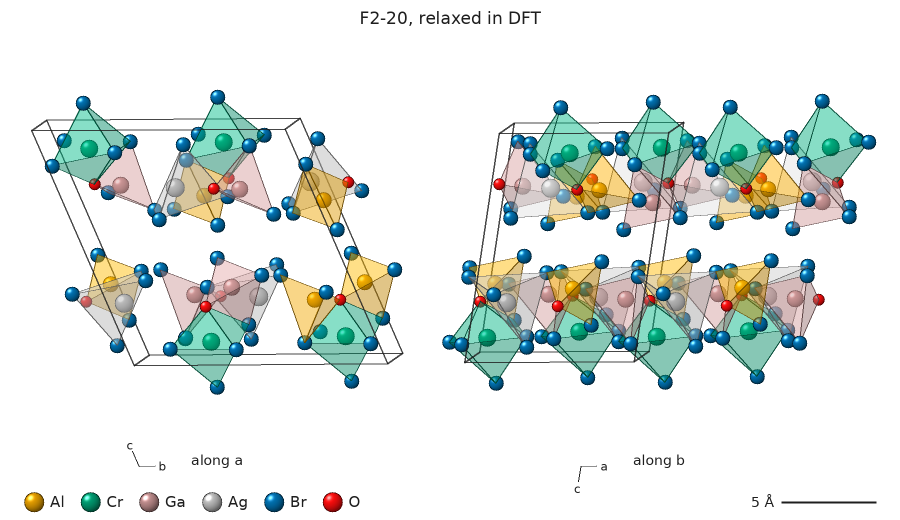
F2-20, relaxed in DFT, seen along a (left) and along b (right), with its conventional cell outlined. Polyhedra are drawn round Al, Cr, Ga and Ag.

Volume 28.76 Å³/atom. Energy +0.8 meV/atom above DFT's lowest, where the learned potential had +1.3 above its own lowest of these.
On the final k-mesh, 3×2×2, the largest force is 0.018 eV/Å.
The gap is 1.68 eV, and the smallest direct one 1.69 eV.
The valence top lies at k = (0.333, 0.500, 0.500) in the calculated cell's axes in the up spin, and is 49% Br p, 38% Ag d and 10% Cr d. Its inverse masses along x, y and z are 0.15, 0.34 and 0.10 per electron mass.
The conduction bottom lies at k = (0.000, 0.000, 0.000) in the calculated cell's axes in the up spin, and is 74% Cr d and 22% Br p. Its inverse masses along x, y and z are 0.49, 0.41 and 0.01 per electron mass.
The net moment's size is 12.00 μB for the 52 atoms, with Cr 2.73 in the atoms' spheres.
The relaxation and the bands in r²SCAN+rVV10 took 42635 s on 16 CPU cores (Intel(R) Xeon(R) Processor @ 2.80GHz), not counting earlier runs of it.
The density of states per eV and atom, smeared by 0.1 eV, against the energy in eV from the valence top. An orbital's share counts only what lies in the atoms' spheres. Energies with no states are left out. Columns: total, O p, Cr d, Ga s, Br p, Br d, Ag d, up, down.
-7.4: 0.06 0.02 0.00 0.02 0.01 0.00 0.00 0.05 0.01
-7.2: 0.43 0.13 0.01 0.10 0.04 0.00 0.00 0.23 0.20
-7.0: 0.22 0.08 0.00 0.02 0.02 0.00 0.00 0.10 0.13
-6.8: 0.05 0.02 0.00 0.00 0.00 0.00 0.00 0.01 0.04
-6.0: 0.01 0.00 0.00 0.00 0.00 0.00 0.00 0.01 0.00
-5.8: 0.14 0.01 0.00 0.04 0.03 0.00 0.00 0.07 0.06
-5.6: 0.14 0.03 0.00 0.02 0.03 0.00 0.00 0.09 0.05
-5.4: 0.37 0.10 0.01 0.02 0.07 0.00 0.00 0.19 0.18
-5.2: 0.11 0.04 0.00 0.00 0.02 0.00 0.00 0.03 0.08
-5.0: 0.14 0.03 0.00 0.00 0.04 0.00 0.00 0.10 0.04
-4.8: 0.49 0.09 0.01 0.01 0.13 0.00 0.00 0.25 0.23
-4.6: 0.37 0.09 0.02 0.00 0.08 0.00 0.00 0.24 0.13
-4.4: 0.62 0.12 0.02 0.00 0.17 0.00 0.01 0.32 0.30
-4.2: 0.73 0.10 0.01 0.00 0.24 0.00 0.02 0.32 0.41
-4.0: 0.58 0.04 0.02 0.00 0.22 0.00 0.02 0.32 0.26
-3.8: 0.68 0.02 0.03 0.00 0.27 0.00 0.03 0.37 0.32
-3.6: 0.82 0.02 0.05 0.00 0.33 0.00 0.05 0.45 0.37
-3.4: 1.00 0.03 0.05 0.00 0.41 0.00 0.07 0.47 0.53
-3.2: 0.99 0.03 0.05 0.00 0.41 0.00 0.10 0.49 0.49
-3.0: 1.37 0.03 0.06 0.00 0.55 0.00 0.19 0.74 0.63
-2.8: 1.69 0.05 0.06 0.00 0.66 0.00 0.28 0.85 0.84
-2.6: 1.44 0.06 0.05 0.00 0.60 0.00 0.19 0.70 0.75
-2.4: 1.29 0.06 0.03 0.00 0.52 0.00 0.21 0.60 0.69
-2.2: 1.22 0.04 0.03 0.00 0.44 0.00 0.30 0.57 0.64
-2.0: 1.18 0.04 0.05 0.00 0.45 0.00 0.26 0.61 0.57
-1.8: 1.24 0.03 0.07 0.00 0.49 0.00 0.24 0.66 0.59
-1.6: 1.18 0.02 0.08 0.00 0.51 0.00 0.17 0.62 0.56
-1.4: 1.07 0.02 0.06 0.00 0.48 0.00 0.15 0.55 0.51
-1.2: 1.28 0.02 0.09 0.00 0.58 0.00 0.19 0.67 0.62
-1.0: 1.47 0.02 0.16 0.00 0.66 0.00 0.19 0.82 0.65
-0.8: 1.38 0.02 0.15 0.00 0.61 0.00 0.21 0.82 0.56
-0.6: 0.69 0.01 0.07 0.00 0.32 0.00 0.11 0.39 0.30
-0.4: 0.41 0.00 0.03 0.00 0.21 0.00 0.06 0.19 0.22
-0.2: 0.59 0.00 0.04 0.00 0.24 0.00 0.15 0.31 0.28
0.0: 0.30 0.00 0.02 0.00 0.12 0.00 0.09 0.23 0.07
0.2: 0.01 0.00 0.00 0.00 0.00 0.00 0.00 0.01 0.00
1.6: 0.06 0.00 0.04 0.00 0.01 0.00 0.00 0.06 0.00
1.8: 0.22 0.00 0.13 0.00 0.04 0.00 0.00 0.22 0.00
2.0: 0.10 0.00 0.06 0.00 0.02 0.00 0.00 0.10 0.00
2.2: 0.12 0.00 0.07 0.00 0.02 0.00 0.00 0.12 0.00
2.4: 0.24 0.01 0.14 0.00 0.04 0.00 0.00 0.24 0.00
2.6: 0.03 0.00 0.02 0.00 0.00 0.00 0.00 0.03 0.00
2.8: 0.18 0.00 0.12 0.01 0.01 0.00 0.00 0.00 0.18
3.0: 0.59 0.00 0.41 0.02 0.04 0.01 0.00 0.00 0.59
3.2: 0.47 0.00 0.32 0.02 0.04 0.01 0.00 0.01 0.46
3.4: 0.29 0.00 0.18 0.02 0.03 0.00 0.00 0.01 0.28
3.6: 0.44 0.01 0.22 0.07 0.06 0.01 0.00 0.09 0.35
3.8: 0.29 0.01 0.07 0.12 0.06 0.01 0.00 0.13 0.15
4.0: 0.21 0.01 0.04 0.10 0.05 0.01 0.00 0.05 0.16
4.2: 0.10 0.00 0.01 0.05 0.02 0.00 0.00 0.06 0.04
4.4: 0.13 0.01 0.01 0.06 0.03 0.00 0.00 0.05 0.08
4.6: 0.16 0.00 0.00 0.03 0.03 0.00 0.00 0.09 0.07
4.8: 0.33 0.00 0.01 0.02 0.05 0.01 0.00 0.17 0.15
5.0: 0.24 0.00 0.01 0.01 0.04 0.01 0.00 0.10 0.14
5.2: 0.06 0.00 0.00 0.00 0.01 0.00 0.00 0.03 0.03
5.4: 0.23 0.00 0.00 0.00 0.04 0.01 0.00 0.13 0.10
5.6: 0.41 0.01 0.00 0.00 0.06 0.02 0.00 0.22 0.20
5.8: 0.44 0.01 0.00 0.00 0.05 0.03 0.00 0.22 0.22
6.0: 0.41 0.01 0.00 0.00 0.04 0.03 0.00 0.20 0.21
6.2: 0.46 0.00 0.00 0.00 0.04 0.03 0.00 0.24 0.22
6.4: 0.46 0.00 0.00 0.00 0.04 0.03 0.00 0.23 0.23
6.6: 0.53 0.01 0.00 0.01 0.04 0.04 0.00 0.28 0.26
6.8: 0.72 0.01 0.00 0.01 0.06 0.05 0.00 0.37 0.35
7.0: 0.71 0.01 0.00 0.01 0.07 0.05 0.00 0.35 0.36
7.2: 0.55 0.01 0.00 0.01 0.05 0.04 0.00 0.29 0.27
7.4: 0.51 0.01 0.00 0.01 0.04 0.04 0.00 0.26 0.25

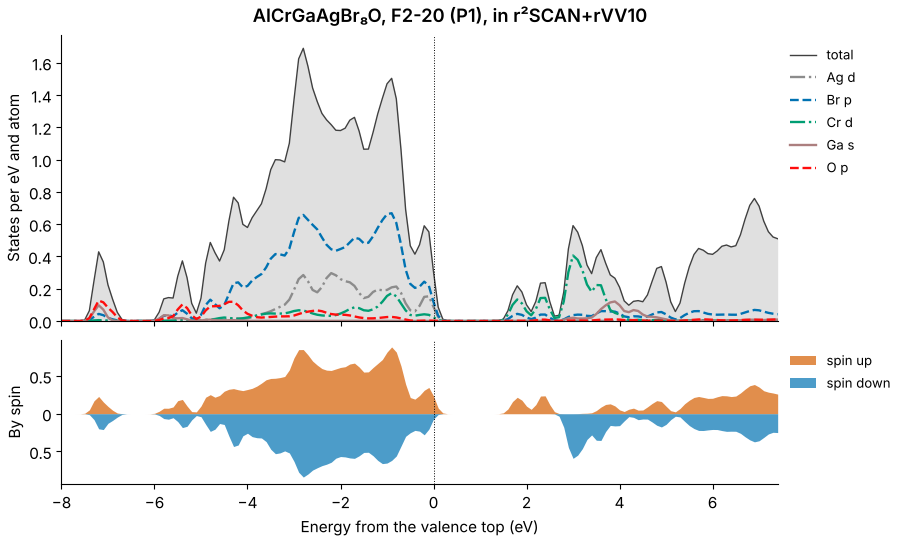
Density of states of F2-20, smeared by 0.1 eV. The gap on the k-mesh is 1.68 eV. The valence top has most weight on Br p, and the conduction bottom on Cr d. No bands along a path were calculated for this cell of 52 atoms.

F2-3, an ordering of polymorph F2, has 52 atoms in the cell that was calculated.
Its relaxation, from the learned potential's structure, with the volume in Å³/atom, the pressure in GPa, the largest force in eV/Å and the energy in meV/atom above the last step's:
28.648 +0.50 0.164 +0.68
29.224 +0.30 0.155 +0.91
28.684 +0.01 0.033 0.00
Relaxed:
P1; a 8.997, b 13.454, c 13.674, α 112.9, β 96.6, γ 96.7
Al 0.568 0.996 0.679
Al 0.123 0.293 0.258
Al 0.377 0.206 0.742
Al 0.622 0.793 0.259
Cr 0.581 0.163 0.906
Cr 0.918 0.337 0.095
Cr 0.082 0.663 0.905
Cr 0.418 0.836 0.094
Ga 0.930 0.509 0.326
Ga 0.071 0.488 0.673
Ga 0.430 0.009 0.326
Ga 0.871 0.707 0.738
Ag 0.318 0.552 0.259
Ag 0.183 0.945 0.740
Ag 0.818 0.051 0.259
Ag 0.684 0.445 0.741
Br 0.788 0.503 0.161
Br 0.279 0.990 0.443
Br 0.220 0.508 0.555
Br 0.323 0.774 0.898
Br 0.389 0.840 0.617
Br 0.711 0.997 0.838
Br 0.177 0.725 0.102
Br 0.570 0.698 0.364
Br 0.929 0.803 0.633
Br 0.447 0.326 0.927
Br 0.144 0.440 0.071
Br 0.116 0.663 0.384
Br 0.618 0.627 0.696
Br 0.355 0.060 0.929
Br 0.051 0.173 0.072
Br 0.875 0.868 0.302
Br 0.288 0.003 0.160
Br 0.781 0.489 0.444
Br 0.716 0.011 0.560
Br 0.821 0.275 0.898
Br 0.885 0.334 0.615
Br 0.212 0.496 0.839
Br 0.677 0.225 0.102
Br 0.071 0.197 0.362
Br 0.430 0.300 0.637
Br 0.949 0.826 0.927
Br 0.645 0.939 0.071
Br 0.616 0.163 0.383
Br 0.124 0.130 0.700
Br 0.854 0.561 0.929
Br 0.551 0.673 0.073
Br 0.375 0.368 0.300
O 0.997 0.380 0.249
O 0.501 0.117 0.749
O 0.497 0.880 0.249
O 0.006 0.618 0.751
Al has 4 Br/O at 1.75–2.39 Å; Cr has 6 Br/O at 1.96–2.56 Å; Ga has 4 Br/O at 1.84–2.43 Å; Ag has 4 Br at 2.61–2.86 Å.
By those neighbours, the Al polyhedra share corners with one another and form isolated groups; the Cr polyhedra share edges with one another and form isolated groups; the Ga polyhedra share corners with one another and form isolated groups; no two Ag share an anion. All the bonds between cations and anions together form chains.

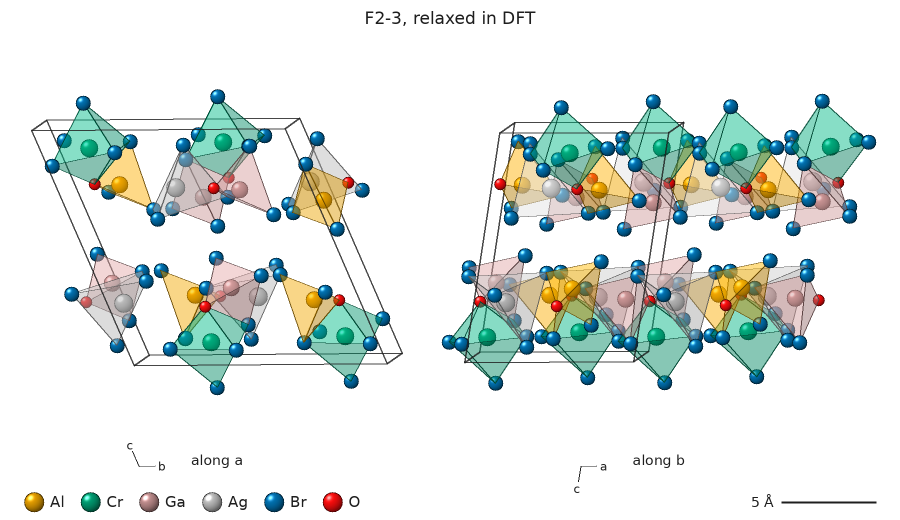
F2-3, relaxed in DFT, seen along a (left) and along b (right), with its conventional cell outlined. Polyhedra are drawn round Al, Cr, Ga and Ag.

Volume 28.68 Å³/atom. Energy +0.4 meV/atom above DFT's lowest, where the learned potential had +0.8 above its own lowest of these.
On the final k-mesh, 3×2×2, the largest force is 0.033 eV/Å.
The gap is 1.68 eV, and the smallest direct one 1.69 eV.
The valence top lies at k = (0.333, 0.500, 0.500) in the calculated cell's axes in the up spin, and is 49% Br p, 38% Ag d and 10% Cr d. Its inverse masses along x, y and z are 0.17, 0.35 and 0.07 per electron mass.
The conduction bottom lies at k = (0.000, 0.000, 0.000) in the calculated cell's axes in the up spin, and is 75% Cr d and 22% Br p. Its inverse masses along x, y and z are 0.50, 0.43 and 0.00 per electron mass.
The net moment's size is 12.00 μB for the 52 atoms, with Cr 2.73 in the atoms' spheres.
The relaxation and the bands in r²SCAN+rVV10 took 27339 s on 16 CPU cores (Intel(R) Xeon(R) Processor @ 2.80GHz), not counting earlier runs of it.
The density of states per eV and atom, smeared by 0.1 eV, against the energy in eV from the valence top. An orbital's share counts only what lies in the atoms' spheres. Energies with no states are left out. Columns: total, O p, Cr d, Ga s, Br p, Ag d, up, down.
-7.4: 0.05 0.01 0.00 0.01 0.01 0.00 0.04 0.01
-7.2: 0.35 0.11 0.00 0.08 0.04 0.00 0.21 0.14
-7.0: 0.32 0.12 0.00 0.04 0.03 0.00 0.13 0.19
-6.8: 0.05 0.02 0.00 0.00 0.00 0.00 0.01 0.04
-6.0: 0.01 0.00 0.00 0.00 0.00 0.00 0.01 0.00
-5.8: 0.15 0.02 0.00 0.04 0.03 0.00 0.08 0.07
-5.6: 0.11 0.02 0.00 0.01 0.02 0.00 0.07 0.04
-5.4: 0.39 0.10 0.01 0.02 0.07 0.00 0.20 0.19
-5.2: 0.12 0.03 0.00 0.00 0.02 0.00 0.03 0.08
-5.0: 0.13 0.02 0.00 0.00 0.04 0.00 0.09 0.04
-4.8: 0.50 0.09 0.01 0.01 0.14 0.00 0.27 0.23
-4.6: 0.39 0.09 0.02 0.00 0.08 0.00 0.25 0.14
-4.4: 0.73 0.13 0.02 0.01 0.20 0.02 0.39 0.34
-4.2: 0.65 0.10 0.01 0.01 0.20 0.01 0.26 0.39
-4.0: 0.58 0.04 0.02 0.00 0.22 0.02 0.32 0.25
-3.8: 0.68 0.02 0.03 0.00 0.27 0.03 0.36 0.32
-3.6: 0.83 0.02 0.05 0.00 0.34 0.05 0.45 0.38
-3.4: 1.01 0.03 0.04 0.00 0.42 0.07 0.47 0.53
-3.2: 0.98 0.03 0.05 0.00 0.40 0.10 0.49 0.49
-3.0: 1.41 0.04 0.06 0.00 0.56 0.20 0.77 0.65
-2.8: 1.69 0.05 0.07 0.00 0.66 0.28 0.85 0.84
-2.6: 1.43 0.06 0.05 0.00 0.59 0.19 0.69 0.75
-2.4: 1.28 0.06 0.03 0.00 0.51 0.22 0.60 0.69
-2.2: 1.20 0.04 0.03 0.00 0.44 0.29 0.56 0.63
-2.0: 1.16 0.04 0.05 0.00 0.44 0.25 0.61 0.55
-1.8: 1.26 0.04 0.07 0.00 0.50 0.24 0.66 0.60
-1.6: 1.18 0.02 0.08 0.00 0.51 0.17 0.62 0.55
-1.4: 1.07 0.02 0.06 0.00 0.49 0.16 0.55 0.52
-1.2: 1.32 0.02 0.09 0.00 0.60 0.20 0.67 0.64
-1.0: 1.48 0.03 0.16 0.00 0.66 0.20 0.83 0.65
-0.8: 1.32 0.02 0.15 0.00 0.57 0.21 0.79 0.53
-0.6: 0.66 0.01 0.07 0.00 0.30 0.10 0.37 0.29
-0.4: 0.42 0.00 0.03 0.00 0.21 0.06 0.19 0.22
-0.2: 0.59 0.00 0.04 0.00 0.24 0.15 0.31 0.27
0.0: 0.30 0.00 0.02 0.00 0.12 0.09 0.23 0.07
0.2: 0.01 0.00 0.00 0.00 0.00 0.00 0.01 0.00
1.6: 0.06 0.00 0.04 0.00 0.01 0.00 0.06 0.00
1.8: 0.21 0.00 0.13 0.00 0.04 0.00 0.21 0.00
2.0: 0.11 0.00 0.06 0.00 0.02 0.00 0.11 0.00
2.2: 0.12 0.00 0.07 0.00 0.02 0.00 0.12 0.00
2.4: 0.24 0.01 0.15 0.00 0.04 0.00 0.24 0.00
2.6: 0.03 0.00 0.02 0.00 0.01 0.00 0.03 0.00
2.8: 0.17 0.00 0.11 0.00 0.01 0.00 0.00 0.17
3.0: 0.60 0.00 0.41 0.02 0.04 0.00 0.00 0.60
3.2: 0.47 0.00 0.32 0.01 0.04 0.00 0.00 0.46
3.4: 0.29 0.00 0.18 0.02 0.03 0.00 0.01 0.28
3.6: 0.41 0.01 0.22 0.05 0.05 0.00 0.06 0.34
3.8: 0.17 0.00 0.07 0.04 0.03 0.00 0.05 0.12
4.0: 0.23 0.01 0.03 0.11 0.05 0.00 0.12 0.11
4.2: 0.23 0.01 0.02 0.13 0.06 0.00 0.11 0.13
4.4: 0.15 0.01 0.01 0.07 0.03 0.00 0.06 0.10
4.6: 0.21 0.00 0.01 0.03 0.04 0.00 0.12 0.10
4.8: 0.31 0.00 0.01 0.02 0.05 0.00 0.16 0.16
5.0: 0.19 0.00 0.01 0.01 0.03 0.00 0.08 0.11
5.2: 0.08 0.00 0.00 0.00 0.01 0.00 0.05 0.04
5.4: 0.33 0.00 0.00 0.00 0.05 0.00 0.18 0.15
5.6: 0.38 0.01 0.00 0.00 0.06 0.00 0.19 0.19
5.8: 0.36 0.01 0.00 0.00 0.04 0.00 0.18 0.18
6.0: 0.40 0.01 0.00 0.00 0.04 0.00 0.20 0.20
6.2: 0.45 0.00 0.00 0.00 0.04 0.00 0.23 0.21
6.4: 0.49 0.00 0.00 0.00 0.04 0.00 0.24 0.24
6.6: 0.59 0.01 0.00 0.01 0.05 0.00 0.30 0.28
6.8: 0.72 0.01 0.00 0.01 0.06 0.00 0.36 0.36
7.0: 0.67 0.01 0.00 0.01 0.06 0.00 0.34 0.34
7.2: 0.55 0.01 0.00 0.01 0.05 0.00 0.29 0.26
7.4: 0.50 0.01 0.00 0.01 0.04 0.00 0.26 0.25

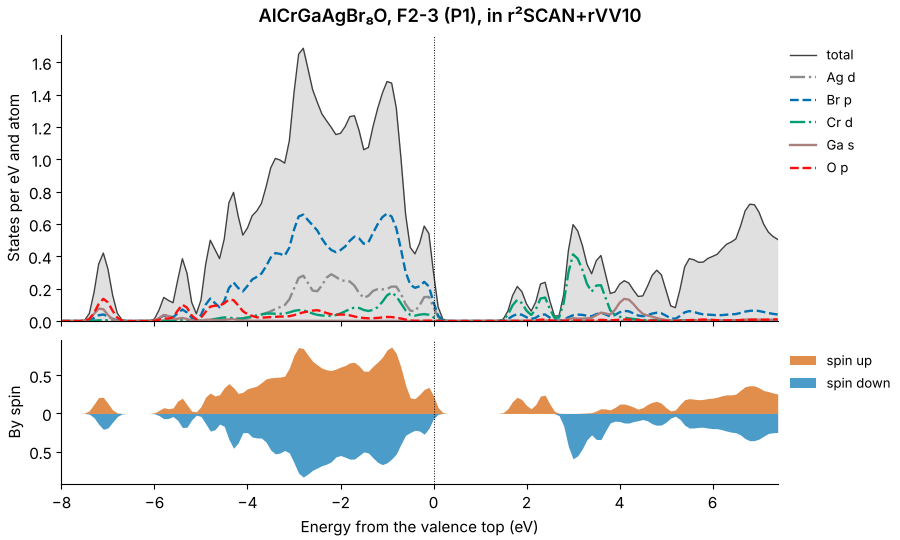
Density of states of F2-3, smeared by 0.1 eV. The gap on the k-mesh is 1.68 eV. The valence top has most weight on Br p, and the conduction bottom on Cr d. No bands along a path were calculated for this cell of 52 atoms.

F3-1, one ordering of polymorph F3, has 26 atoms in the cell that was calculated.
Its relaxation, from the learned potential's structure, with the volume in Å³/atom, the pressure in GPa, the largest force in eV/Å and the energy in meV/atom above the last step's:
29.143 +0.51 0.150 +0.64
29.730 +0.29 0.146 +0.80
29.326 -0.01 0.020 0.00
Relaxed:
P-1; a 7.594, b 8.504, c 13.255, α 71.9, β 78.0, γ 70.7
Al 2i 0.163 0.013 0.747
Cr 2i 0.830 0.644 0.409
Ga 2i 0.863 0.634 0.174
Ag 2i 0.607 0.089 0.756
Br 2i 0.189 0.590 0.667
Br 2i 0.594 0.745 0.087
Br 2i 0.153 0.569 0.081
Br 2i 0.182 0.515 0.398
Br 2i 0.085 0.078 0.148
Br 2i 0.868 0.916 0.438
Br 2i 0.514 0.241 0.564
Br 2i 0.562 0.188 0.205
O 2i 0.152 0.223 0.741
Al has 4 Br/O at 1.74–2.37 Å; Cr has 6 Br/O at 1.96–2.57 Å; Ga has 4 Br/O at 1.87–2.42 Å; Ag has 4 Br at 2.59–2.90 Å.
By those neighbours, no two Al share an anion; the Cr polyhedra share edges with one another and form isolated groups; no two Ga share an anion; no two Ag share an anion. All the bonds between cations and anions together form chains.

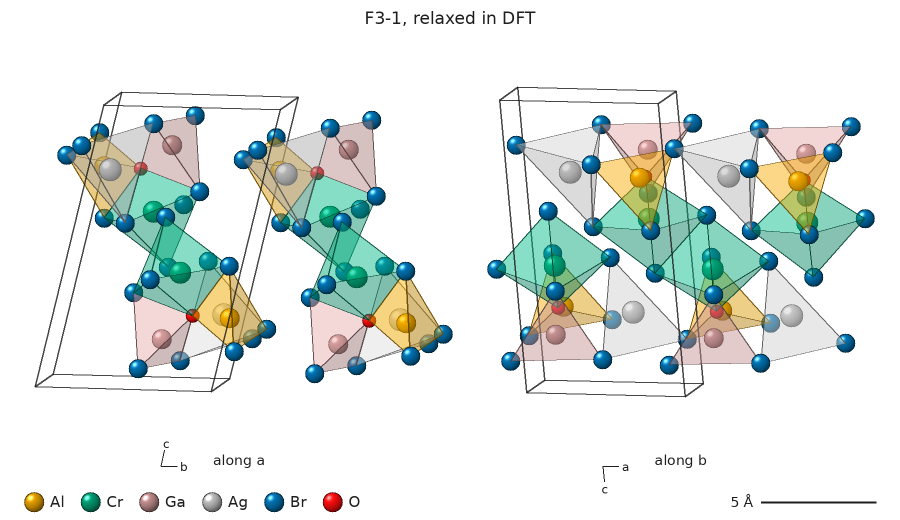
F3-1, relaxed in DFT, seen along a (left) and along b (right), with its conventional cell outlined. Polyhedra are drawn round Al, Cr, Ga and Ag.

Volume 29.33 Å³/atom. Energy +0.6 meV/atom above DFT's lowest, where the learned potential had +1.1 above its own lowest of these.
On the final k-mesh, 3×3×2, the largest force is 0.021 eV/Å.
The gap is 1.78 eV, and the smallest direct one 1.84 eV.
The valence top lies at Z in the up spin, and is 46% Br p, 37% Ag d and 14% Cr d. Its inverse masses along x, y and z are 0.29, 0.07 and 0.07 per electron mass.
The conduction bottom lies at X in the up spin, and is 74% Cr d and 21% Br p. Its inverse masses along x, y and z are 0.27, 0.24 and 0.01 per electron mass.
The net moment's size is 6.00 μB for the 26 atoms, with Cr 2.73 in the atoms' spheres.
The relaxation and the bands in r²SCAN+rVV10 took 9102 s on 16 CPU cores (Intel(R) Xeon(R) Processor).
The bands nearest the valence top, in eV from it, for the up spin:
Γ: -0.62 -0.58 -0.57 -0.44 -0.39 -0.20 -0.02 -0.01 1.83 1.87 2.53 2.56 3.51 4.18 4.66 4.87
X: -0.67 -0.61 -0.46 -0.46 -0.24 -0.14 -0.09 -0.06 1.78 1.91 2.48 2.51 4.23 4.31 5.04 5.20
Y: -0.61 -0.59 -0.51 -0.47 -0.40 -0.21 -0.02 -0.01 1.83 1.86 2.53 2.55 3.80 4.04 4.68 4.74
Z: -0.65 -0.57 -0.53 -0.43 -0.38 -0.29 -0.04 0.01 1.96 2.00 2.50 2.56 4.05 4.11 4.72 4.92
R: -0.69 -0.62 -0.48 -0.44 -0.25 -0.17 -0.11 -0.09 1.88 2.09 2.51 2.54 4.18 4.25 5.09 5.21
T: -0.62 -0.59 -0.47 -0.45 -0.37 -0.29 -0.03 0.00 1.96 2.00 2.50 2.57 4.06 4.07 4.82 4.83
U: -0.64 -0.63 -0.51 -0.48 -0.23 -0.15 -0.09 -0.08 1.88 2.08 2.51 2.54 4.20 4.25 5.06 5.18
V: -0.63 -0.62 -0.43 -0.42 -0.21 -0.13 -0.09 -0.06 1.78 1.91 2.48 2.52 4.23 4.28 5.08 5.15
0.5 of the way from Γ to X: -0.63 -0.61 -0.50 -0.49 -0.27 -0.14 -0.08 -0.05 1.81 1.89 2.50 2.54 3.90 4.20 4.78 5.03
0.5 of the way from Y to Γ: -0.62 -0.59 -0.54 -0.45 -0.40 -0.20 -0.02 -0.01 1.83 1.87 2.53 2.56 3.62 4.14 4.67 4.82
0.5 of the way from Γ to Z: -0.65 -0.59 -0.51 -0.47 -0.36 -0.26 -0.03 0.00 1.90 1.93 2.51 2.56 3.76 4.16 4.68 4.89
0.5 of the way from R to Γ: -0.63 -0.60 -0.51 -0.44 -0.28 -0.20 -0.09 -0.05 1.84 1.98 2.52 2.55 3.86 4.23 4.80 5.04
0.5 of the way from Γ to T: -0.62 -0.60 -0.51 -0.46 -0.35 -0.26 -0.02 -0.01 1.90 1.93 2.51 2.56 3.75 4.16 4.69 4.90
0.5 of the way from U to Γ: -0.62 -0.60 -0.49 -0.48 -0.28 -0.20 -0.10 -0.04 1.84 1.98 2.52 2.55 3.90 4.21 4.78 5.04
0.5 of the way from Γ to V: -0.64 -0.63 -0.48 -0.47 -0.26 -0.14 -0.08 -0.04 1.81 1.89 2.50 2.54 3.93 4.20 4.81 4.99
The bands nearest the valence top, in eV from it, for the down spin:
Γ: -0.77 -0.68 -0.67 -0.53 -0.42 -0.34 -0.16 -0.09 3.06 3.07 3.10 3.13 3.23 3.29 3.40 3.59
X: -0.72 -0.68 -0.56 -0.50 -0.38 -0.36 -0.30 -0.22 3.02 3.05 3.13 3.20 3.27 3.29 3.45 3.65
Y: -0.83 -0.70 -0.59 -0.58 -0.45 -0.35 -0.14 -0.11 3.05 3.08 3.10 3.13 3.23 3.31 3.40 3.66
Z: -0.74 -0.71 -0.59 -0.54 -0.50 -0.37 -0.13 -0.12 3.02 3.12 3.12 3.15 3.29 3.35 3.41 3.64
R: -0.77 -0.74 -0.64 -0.55 -0.41 -0.31 -0.31 -0.24 3.08 3.14 3.16 3.16 3.30 3.32 3.47 3.66
T: -0.74 -0.72 -0.61 -0.57 -0.47 -0.36 -0.14 -0.11 3.02 3.12 3.13 3.14 3.29 3.35 3.40 3.65
U: -0.80 -0.72 -0.59 -0.56 -0.40 -0.33 -0.28 -0.21 3.08 3.13 3.15 3.16 3.30 3.31 3.48 3.66
V: -0.77 -0.64 -0.57 -0.47 -0.39 -0.36 -0.30 -0.17 3.02 3.05 3.13 3.20 3.28 3.28 3.44 3.65
0.5 of the way from Γ to X: -0.74 -0.69 -0.59 -0.54 -0.41 -0.36 -0.23 -0.15 3.04 3.08 3.11 3.17 3.24 3.33 3.40 3.64
0.5 of the way from Y to Γ: -0.81 -0.69 -0.63 -0.55 -0.43 -0.35 -0.15 -0.10 3.05 3.08 3.10 3.13 3.23 3.31 3.40 3.65
0.5 of the way from Γ to Z: -0.80 -0.68 -0.59 -0.56 -0.45 -0.38 -0.14 -0.10 3.04 3.09 3.13 3.15 3.23 3.32 3.41 3.64
0.5 of the way from R to Γ: -0.76 -0.68 -0.64 -0.54 -0.42 -0.36 -0.24 -0.16 3.08 3.10 3.13 3.18 3.22 3.31 3.43 3.65
0.5 of the way from Γ to T: -0.78 -0.67 -0.64 -0.54 -0.43 -0.38 -0.15 -0.10 3.04 3.09 3.13 3.15 3.23 3.33 3.41 3.65
0.5 of the way from U to Γ: -0.74 -0.70 -0.62 -0.55 -0.43 -0.36 -0.21 -0.17 3.08 3.10 3.13 3.19 3.22 3.31 3.43 3.65
0.5 of the way from Γ to V: -0.75 -0.73 -0.58 -0.52 -0.39 -0.37 -0.24 -0.13 3.04 3.08 3.11 3.17 3.24 3.33 3.40 3.65
The density of states per eV and atom, smeared by 0.1 eV, against the energy in eV from the valence top. An orbital's share counts only what lies in the atoms' spheres. Energies with no states are left out. Columns: total, O p, Cr d, Ga s, Br p, Br d, Ag d, up, down.
-7.2: 0.04 0.01 0.00 0.01 0.00 0.00 0.00 0.04 0.00
-7.0: 0.51 0.16 0.01 0.09 0.05 0.00 0.00 0.30 0.20
-6.8: 0.22 0.07 0.00 0.04 0.02 0.00 0.00 0.05 0.17
-5.6: 0.01 0.00 0.00 0.00 0.00 0.00 0.00 0.01 0.00
-5.4: 0.34 0.08 0.01 0.02 0.07 0.00 0.00 0.22 0.12
-5.2: 0.39 0.09 0.01 0.03 0.08 0.00 0.00 0.15 0.24
-5.0: 0.03 0.01 0.00 0.00 0.01 0.00 0.00 0.01 0.02
-4.8: 0.27 0.04 0.00 0.01 0.08 0.00 0.00 0.18 0.09
-4.6: 0.49 0.09 0.01 0.01 0.13 0.00 0.00 0.23 0.26
-4.4: 0.43 0.10 0.03 0.00 0.09 0.00 0.01 0.34 0.09
-4.2: 0.80 0.13 0.02 0.01 0.23 0.00 0.02 0.32 0.48
-4.0: 0.53 0.07 0.01 0.01 0.18 0.00 0.01 0.27 0.26
-3.8: 0.62 0.03 0.03 0.00 0.24 0.00 0.02 0.33 0.30
-3.6: 0.70 0.02 0.04 0.00 0.28 0.00 0.04 0.38 0.32
-3.4: 0.86 0.02 0.05 0.00 0.35 0.00 0.05 0.45 0.41
-3.2: 1.10 0.03 0.05 0.00 0.46 0.00 0.10 0.53 0.57
-3.0: 1.05 0.03 0.05 0.00 0.43 0.00 0.12 0.54 0.51
-2.8: 1.35 0.04 0.06 0.00 0.54 0.00 0.19 0.71 0.64
-2.6: 1.56 0.05 0.06 0.00 0.63 0.00 0.24 0.79 0.77
-2.4: 1.55 0.06 0.05 0.00 0.63 0.00 0.24 0.75 0.79
-2.2: 1.42 0.05 0.04 0.00 0.56 0.00 0.27 0.65 0.78
-2.0: 1.15 0.04 0.03 0.00 0.43 0.00 0.26 0.57 0.58
-1.8: 1.01 0.05 0.05 0.00 0.39 0.00 0.19 0.53 0.49
-1.6: 1.16 0.03 0.09 0.00 0.47 0.00 0.19 0.64 0.52
-1.4: 1.16 0.02 0.06 0.00 0.51 0.00 0.17 0.59 0.57
-1.2: 1.31 0.02 0.06 0.00 0.61 0.00 0.20 0.64 0.67
-1.0: 1.38 0.02 0.11 0.00 0.65 0.00 0.16 0.74 0.65
-0.8: 1.39 0.03 0.18 0.00 0.59 0.00 0.19 0.85 0.54
-0.6: 1.09 0.02 0.12 0.00 0.46 0.00 0.20 0.63 0.45
-0.4: 0.77 0.01 0.05 0.00 0.34 0.00 0.17 0.35 0.41
-0.2: 0.70 0.00 0.05 0.00 0.29 0.00 0.17 0.37 0.33
0.0: 0.36 0.00 0.04 0.00 0.14 0.00 0.09 0.29 0.07
0.2: 0.02 0.00 0.00 0.00 0.01 0.00 0.00 0.01 0.00
1.6: 0.01 0.00 0.01 0.00 0.00 0.00 0.00 0.01 0.00
1.8: 0.17 0.00 0.10 0.00 0.03 0.00 0.00 0.17 0.00
2.0: 0.19 0.00 0.11 0.00 0.04 0.00 0.00 0.19 0.00
2.2: 0.02 0.00 0.01 0.00 0.00 0.00 0.00 0.02 0.00
2.4: 0.14 0.01 0.09 0.00 0.02 0.00 0.00 0.14 0.00
2.6: 0.23 0.01 0.14 0.00 0.04 0.00 0.00 0.23 0.00
2.8: 0.02 0.00 0.01 0.00 0.00 0.00 0.00 0.01 0.01
3.0: 0.35 0.00 0.24 0.01 0.02 0.01 0.00 0.00 0.35
3.2: 0.61 0.00 0.42 0.01 0.04 0.01 0.00 0.00 0.61
3.4: 0.35 0.00 0.24 0.01 0.03 0.01 0.00 0.00 0.35
3.6: 0.25 0.00 0.17 0.01 0.02 0.00 0.00 0.01 0.25
3.8: 0.35 0.01 0.21 0.03 0.04 0.01 0.00 0.03 0.32
4.0: 0.22 0.01 0.04 0.08 0.05 0.00 0.00 0.11 0.10
4.2: 0.37 0.01 0.02 0.20 0.10 0.01 0.00 0.20 0.18
4.4: 0.17 0.01 0.02 0.09 0.05 0.00 0.00 0.03 0.13
4.6: 0.05 0.00 0.00 0.01 0.01 0.00 0.00 0.03 0.02
4.8: 0.21 0.00 0.00 0.02 0.03 0.01 0.00 0.12 0.09
5.0: 0.34 0.00 0.01 0.02 0.06 0.01 0.00 0.17 0.17
5.2: 0.17 0.00 0.00 0.00 0.03 0.00 0.00 0.06 0.11
5.4: 0.21 0.00 0.00 0.00 0.03 0.01 0.00 0.12 0.09
5.6: 0.40 0.00 0.00 0.00 0.07 0.02 0.00 0.20 0.20
5.8: 0.30 0.01 0.00 0.00 0.04 0.02 0.00 0.15 0.15
6.0: 0.40 0.01 0.00 0.00 0.04 0.02 0.00 0.20 0.19
6.2: 0.33 0.01 0.00 0.00 0.03 0.02 0.00 0.17 0.16
6.4: 0.47 0.00 0.00 0.01 0.03 0.03 0.00 0.25 0.23
6.6: 0.59 0.00 0.00 0.01 0.04 0.04 0.00 0.29 0.30
6.8: 0.53 0.00 0.00 0.02 0.04 0.04 0.00 0.28 0.25
7.0: 0.65 0.01 0.00 0.02 0.06 0.04 0.00 0.33 0.31
7.2: 0.78 0.01 0.00 0.04 0.07 0.05 0.00 0.41 0.37
7.4: 0.68 0.01 0.00 0.03 0.06 0.05 0.00 0.32 0.37
7.6: 0.49 0.01 0.00 0.03 0.04 0.04 0.00 0.26 0.23
7.8: 0.57 0.01 0.00 0.02 0.04 0.05 0.00 0.31 0.26
8.0: 0.69 0.01 0.00 0.02 0.05 0.06 0.00 0.35 0.34

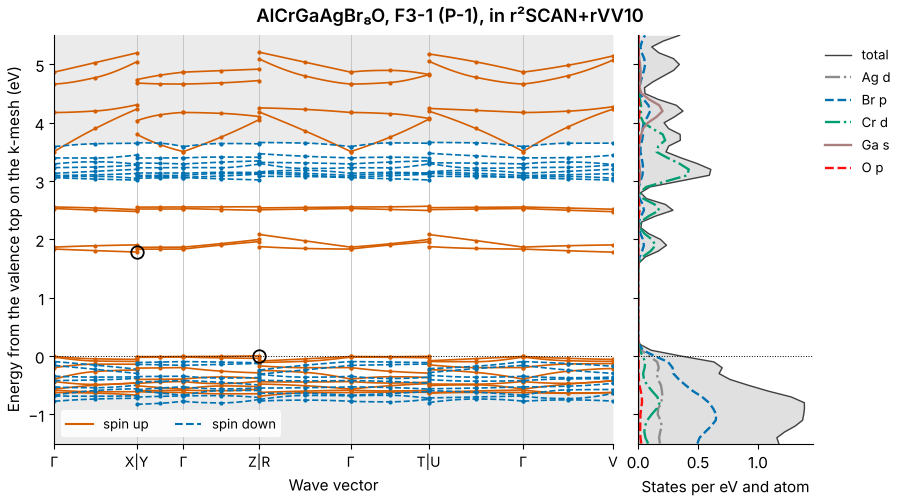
Bands and density of states of F3-1, in its cell of 26 atoms. The gap is 1.78 eV and indirect. The valence top lies at Z with most weight on Br p, and the conduction bottom at X with most on Cr d. Dots are calculated levels and lines join them in order of energy; only 16 bands round the valence top were kept for each spin, and any others lie in the grey areas. Rings mark the band edges.
